# The orderings of CrGaS3O12 on framework F3

The nominal charges in CrGaS3O12 are Cr +3, Ga +3, S +6 and O -2. This lists ways in which its elements can be arranged on one framework, each relaxed, atoms and cell together. These energies come from a learned interatomic potential, not from DFT, and are for static structures at zero pressure.

Framework F3 was taken from state S10. In its cell of 34 atoms, Cr and Ga share sites, which gives 6 arrangements. With the shared sites taken as alike it has space group R-3, and 6 symmetry operations map the cell on itself. Symmetry leaves 4 distinct ones, and all were relaxed.

The mean cell, in Å and degrees: a 8.204, b 8.204, c 8.739, α 90.0, β 118.0, γ 120.0
Its other atoms, in fractional coordinates:
S 0.911 0.614 0.792
S 0.089 0.386 0.208
S 0.505 0.119 0.208
S 0.179 0.298 0.792
S 0.822 0.702 0.208
S 0.494 0.881 0.792
O 0.329 0.304 0.742
O 0.671 0.696 0.258
O 0.716 0.412 0.742
O 0.438 0.025 0.742
O 0.562 0.975 0.258
O 0.284 0.587 0.258
O 0.506 0.845 0.959
O 0.494 0.155 0.041
O 0.886 0.339 0.041
O 0.299 0.454 0.959
O 0.701 0.546 0.041
O 0.115 0.661 0.959
O 0.052 0.368 0.358
O 0.990 0.685 0.358
O 0.010 0.316 0.642
O 0.948 0.632 0.642
O 0.673 0.306 0.358
O 0.327 0.695 0.642
O 0.139 0.247 0.176
O 0.285 0.038 0.176
O 0.929 0.892 0.176
O 0.070 0.108 0.823
O 0.715 0.962 0.823
O 0.861 0.753 0.823
The shared sites:
1 0.000 0.500 0.500
2 0.000 0.000 0.000
3 0.594 0.297 0.890
4 0.406 0.703 0.110

Each line gives the elements on the shared sites in that order, the space group before relaxing if it isn't P1, the number of arrangements that symmetry makes the same as this one, the relaxed volume in Å³/atom, and the energy in meV per atom above the lowest state of CrGaS3O12 that the search found. 

Cr Ga Ga Cr, R3, ×2, 12.61, +31.9
Cr Cr Ga Ga, R-3, ×1, 12.61, +31.4
Ga Cr Ga Cr, R3, ×2, 12.57, +32.8
Ga Ga Cr Cr, R-3, ×1, 12.58, +33.1

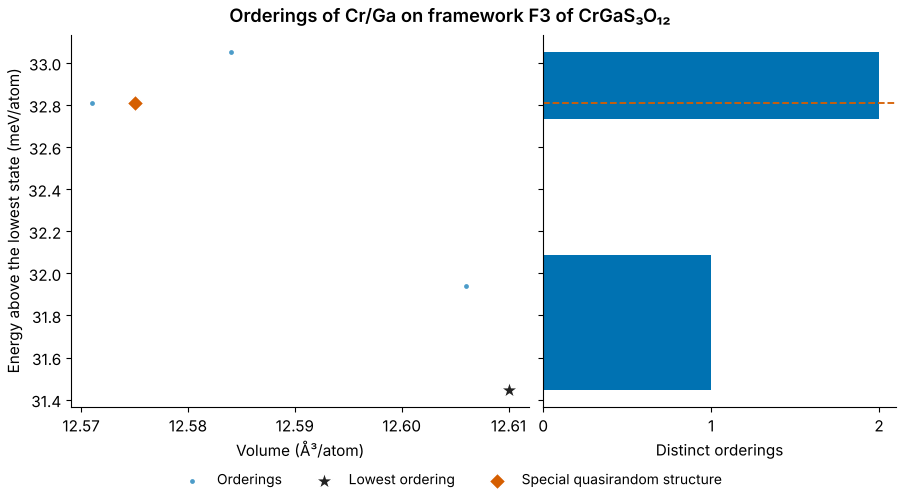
The 4 distinct orderings of Cr/Ga in the 34-atom cell of framework F3 lie from +31.4 to +33.1 meV/atom once relaxed. The special quasirandom structure lies at +32.8. The mean over all arrangements is +32.3.
